# Inelastic neutron scattering: Sn2B2OF8, polymorph S4

The nominal charges in Sn2B2OF8 are Sn +2, B +3, O -2 and F -1.

The phonons here are calculated in the learned interatomic potential that was used for the structure search.

A neutron that creates a phonon loses that phonon's energy, so the scattering at each momentum transfer Q maps the spectrum. For one mode of angular frequency ω and eigenvector e, the strength is |Σ b·exp(−Q·U·Q/2)·(Q·e)/√m|²·(n + 1)·ħ/(2ω). Σ runs over the primitive cell's N atoms, b is the natural element's coherent scattering length in pymatgen's table, U the atom's mean square displacement, m its mass and n the mode's occupation. The dynamical matrix is taken at Q with the atoms' positions in its phases, so e already holds the phase factor through which the atoms interfere. S(Q, E) is the sum of the strengths in an energy bin, averaged over the directions of Q, and divided by N and by the bin's width. Modes under 0.1 THz are left out.

## Polymorph S4

The phonons are the learned potential's, from a supercell of 2496 atoms. In each of 40 shells of Q, 0.25 1/Å thick, 100 vectors were drawn at random. The table gives S(Q, E) in thousandths of fm² per meV and atom, averaged over ranges of Q in 1/Å. Empty rows are skipped. Below the optical modes the scattering comes from few of the vectors, and is the least sure. Warming fills the low modes, but its thermal factor also weakens every one-phonon line, so the warm spectrum can lie under the cold one at high energies.

| Energy (meV) | 20 K, Q 0 to 2 | 20 K, Q 2 to 4 | 20 K, Q 4 to 6 | 20 K, Q 6 to 8 | 20 K, Q 8 to 10 | 300 K, Q 2 to 10 |
| --- | --- | --- | --- | --- | --- | --- |
| 0.0 to 2.6 | 3.3 | 11.1 | 40.1 | 37.7 | 110.5 | 197.9 |
| 2.6 to 5.2 | 6.4 | 52.0 | 140.7 | 220.4 | 370.1 | 468.3 |
| 5.2 to 7.8 | 7.9 | 51.3 | 134.9 | 214.8 | 330.9 | 307.4 |
| 7.8 to 10.4 | 8.8 | 60.3 | 160.7 | 263.2 | 390.2 | 260.7 |
| 10.4 to 13.0 | 4.6 | 46.7 | 120.1 | 188.8 | 286.4 | 158.9 |
| 13.0 to 15.7 | 4.3 | 44.5 | 108.2 | 172.6 | 259.8 | 127.4 |
| 15.7 to 18.3 | 2.8 | 25.9 | 63.3 | 106.0 | 154.0 | 71.4 |
| 18.3 to 20.9 | 1.6 | 10.6 | 27.5 | 48.1 | 67.4 | 28.9 |
| 20.9 to 23.5 | 1.6 | 12.0 | 29.7 | 53.1 | 77.1 | 30.7 |
| 23.5 to 26.1 | 2.4 | 14.0 | 36.4 | 61.3 | 95.3 | 34.4 |
| 26.1 to 28.7 | 1.5 | 7.9 | 22.5 | 34.5 | 60.1 | 20.2 |
| 28.7 to 31.3 | 1.5 | 7.7 | 19.1 | 33.1 | 50.3 | 18.2 |
| 31.3 to 33.9 | 0.5 | 4.1 | 10.8 | 17.8 | 27.0 | 9.1 |
| 33.9 to 36.5 | 0.9 | 5.9 | 15.5 | 26.3 | 35.7 | 11.9 |
| 36.5 to 39.1 | 3.3 | 19.9 | 54.0 | 90.9 | 120.6 | 36.4 |
| 39.1 to 41.7 | 1.6 | 7.5 | 20.9 | 36.0 | 47.6 | 14.3 |
| 41.7 to 44.3 | 0.6 | 3.1 | 8.2 | 14.7 | 20.2 | 6.3 |
| 44.3 to 47.0 | 0.6 | 3.1 | 8.4 | 14.5 | 19.4 | 6.0 |
| 47.0 to 49.6 | 1.4 | 7.2 | 19.5 | 34.1 | 47.3 | 12.3 |
| 49.6 to 52.2 | 0.7 | 2.9 | 7.6 | 13.0 | 18.8 | 5.3 |
| 52.2 to 54.8 | 0.3 | 1.4 | 4.2 | 7.0 | 8.7 | 2.8 |
| 54.8 to 57.4 | 0.9 | 4.1 | 16.6 | 21.6 | 33.6 | 8.7 |
| 57.4 to 60.0 | 0.3 | 1.9 | 8.2 | 10.9 | 18.4 | 4.3 |
| 60.0 to 62.6 | 1.0 | 5.2 | 24.9 | 31.7 | 47.6 | 11.5 |
| 62.6 to 65.2 | 0.0 | 0.0 | 0.1 | 0.1 | 0.1 | 0.0 |
| 67.8 to 70.4 | 0.8 | 3.4 | 13.7 | 21.5 | 28.5 | 6.8 |
| 70.4 to 73.0 | 0.2 | 1.0 | 6.9 | 6.8 | 13.2 | 3.1 |
| 73.0 to 75.7 | 0.2 | 1.2 | 9.4 | 9.8 | 18.9 | 4.3 |
| 75.7 to 78.3 | 0.3 | 1.3 | 5.6 | 7.6 | 12.1 | 3.0 |
| 78.3 to 80.9 | 0.5 | 1.4 | 7.0 | 10.5 | 15.1 | 3.9 |
| 91.3 to 93.9 | 1.2 | 2.8 | 10.3 | 16.8 | 23.6 | 6.2 |
| 99.1 to 101.7 | 0.6 | 1.9 | 6.1 | 11.5 | 16.0 | 4.0 |
| 101.7 to 104.4 | 0.4 | 0.8 | 3.4 | 5.1 | 7.0 | 1.9 |
| 117.4 to 120.0 | 0.2 | 1.5 | 3.1 | 6.1 | 8.2 | 2.3 |
| 120.0 to 122.6 | 0.2 | 2.4 | 3.3 | 8.2 | 9.8 | 2.9 |
| 122.6 to 125.2 | 0.1 | 1.0 | 1.5 | 3.6 | 4.8 | 1.4 |
| 125.2 to 127.8 | 0.1 | 0.5 | 1.2 | 2.3 | 3.4 | 0.8 |
| 127.8 to 130.4 | 0.3 | 3.8 | 5.4 | 13.6 | 16.9 | 4.5 |
| 130.4 to 133.0 | 0.6 | 6.5 | 8.7 | 23.7 | 29.3 | 8.4 |
| 133.0 to 135.7 | 0.4 | 4.6 | 6.4 | 17.0 | 21.1 | 5.9 |
| 135.7 to 138.3 | 0.2 | 2.8 | 3.7 | 10.0 | 12.7 | 3.5 |
| 138.3 to 140.9 | 0.0 | 0.5 | 0.6 | 2.1 | 2.0 | 0.7 |
| 140.9 to 143.5 | 0.2 | 2.2 | 2.8 | 5.7 | 9.8 | 2.7 |
| 143.5 to 146.1 | 0.1 | 1.3 | 2.1 | 4.9 | 7.0 | 2.0 |
| 146.1 to 148.7 | 0.0 | 0.5 | 1.0 | 2.9 | 3.3 | 1.0 |
| 148.7 to 151.3 | 0.0 | 0.3 | 0.4 | 1.0 | 2.1 | 0.5 |
| 151.3 to 153.9 | 0.0 | 0.1 | 0.2 | 0.2 | 0.3 | 0.1 |

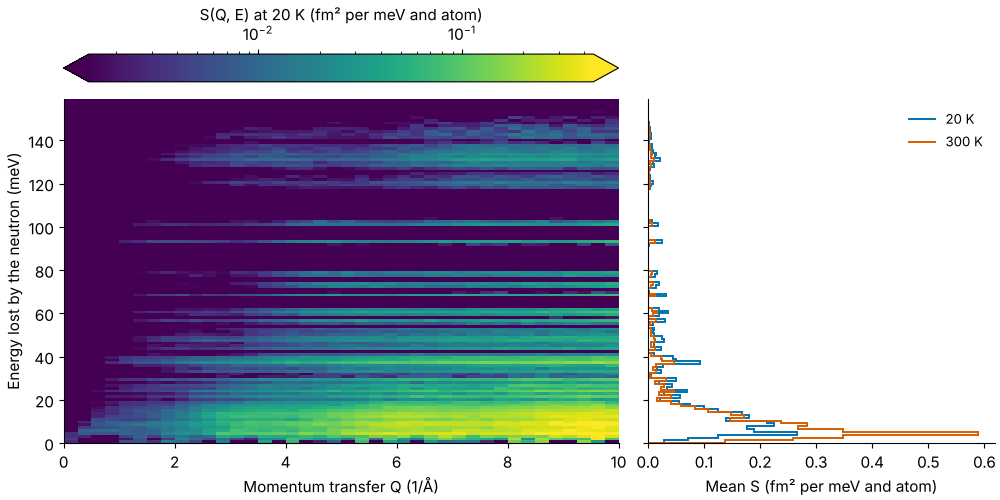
The coherent one-phonon scattering by a powder of S4 at 20 K (left, on a logarithmic scale), and its mean over Q from 2 to 10 1/Å at two temperatures (right). The speckle comes from sampling 100 vectors in each shell of Q.

These are the peaks of the mean spectrum at 20 K. A peak is a bin, 1.30 meV wide, that stands over three combined standard errors above the dip between it and any higher one. The search starts after the first bin that lies wholly above 0.1 THz, and at most the ten highest are listed.

| Energy (meV) | THz | S (fm² per meV and atom) | Standard error of S over ten batches of directions |
| --- | --- | --- | --- |
| 4.6 | 1.10 | 0.2659 | ±0.0046 |
| 8.5 | 2.05 | 0.2242 | ±0.0054 |
| 12.4 | 3.00 | 0.1810 | ±0.0011 |
| 21.5 | 5.20 | 0.0567 | ±0.0016 |
| 24.1 | 5.83 | 0.0689 | ±0.0017 |
| 26.7 | 6.47 | 0.0435 | ±0.0011 |
| 29.3 | 7.10 | 0.0496 | ±0.0009 |
| 37.2 | 8.99 | 0.0927 | ±0.0015 |
| 60.7 | 14.67 | 0.0358 | ±0.0006 |
| 68.5 | 16.56 | 0.0321 | ±0.0008 |

## Limits

As a test, six supercells were drawn from the harmonic phonons' own distribution of displacements, with zero-point motion. This is the rms force that the harmonic constants miss in them, as a share of the whole, at the first of 100, 300 and 600 K where it passes 40%. The test's supercell is smaller than the phonons', and has harmonic constants of its own. A large share need not shift an element's mean frequency much.

| T (K) | All atoms of S4 | B | O | F | Sn |
| --- | --- | --- | --- | --- | --- |
| 600 | 44% | 32% | 39% | 50% | 52% |

The bars cover the sampling alone. Incoherent scattering, absorption, scattering by several phonons and the modes' widths are left out, as is which Q and E an instrument can reach. With the force constants interpolated between the supercell's own wave vectors, S4 has imaginary modes down to 0.18i THz, which are left out of any sum that meets them. At q = (0, 1/14, 1/14) in the conventional cell's reciprocal axes, interpolation gives 0.18i THz, and a supercell that holds that wave vector gives 0.21 THz. So that mode is an artefact of the interpolation. In S4 44% of the rms force at 600 K isn't harmonic, so its values at that temperature and above are rough. No separate long-range electric term is added to the phonons, so the splitting of longitudinal from transverse optical modes is missing at Γ and rough near it. Neutrons are strongly absorbed by natural B, and that absorption is left out.
